# Infrared spectrum and reflectivity: Mn3Sn2SO9, polymorph S1

The nominal charges in Mn3Sn2SO9 are Mn +4, Sn +4, S -2 and O -2.

## The lines

A vibration absorbs infrared light if it moves charge. Its dipole p is the sum over the atoms of the Born charge times the mass-weighted eigenvector over the root of the mass. The modes are from r²SCAN+rVV10 with a Hubbard U of 3.07 eV on Mn and the Born charges from HSE06, both in our DFT code. A line's strength, averaged over directions, is 974.88 |p|² in km/mol of cells, with p in e/√amu. For the strongest, at 810 cm⁻¹ (B), that is 974.88 × 1.87817 = 1831.0 km/mol, or 915.5 for each of the cell's 2 formula units.

The log of the vibrations tells of the spins and the U.

| cm⁻¹ | µm | Symmetry | Strength (km/mol per formula unit) | Share of all (%) | Share along x, y, z (%) | Kinetic energy and motion |
| --- | --- | --- | --- | --- | --- | --- |
| 75.7 | 132.2 | B (⊥ b) | 41.5 | 0.4 | 0 66 34 | Mn 45%, Sn 38%, O 16% |
| 82.3 | 121.5 | B (⊥ b) | 4.92 | 0.1 | 0 95 5 | Mn 52%, O 29% |
| 89.5 | 111.7 | A (∥ b) | 3.80 | 0.0 | 100 0 0 | O 36%, Sn 28%, Mn 22% |
| 96.0 | 104.2 | B (⊥ b) | 2.43 | 0.0 | 0 67 33 | Mn 35%, O 34%, Sn 27% |
| 97.2 | 102.9 | A (∥ b) | 15.4 | 0.2 | 100 0 0 | Mn 56%, Sn 26% |
| 110.0 | 90.9 | B (⊥ b) | 49.2 | 0.5 | 0 25 75 | O 62%, S 21% |
| 113.1 | 88.4 | A (∥ b) | 1.52 | 0.0 | 100 0 0 | Mn 52%, O 23%, Sn 18% |
| 117.4 | 85.2 | B (⊥ b) | 15.2 | 0.2 | 0 94 6 | Mn 43%, O 26%, Sn 24% |
| 125.8 | 79.5 | B (⊥ b) | 6.53 | 0.1 | 0 86 14 | Mn 47%, Sn 34% |
| 128.9 | 77.6 | A (∥ b) | 11.9 | 0.1 | 100 0 0 | Sn 42%, Mn 35%, O 20% |
| 131.5 | 76.1 | A (∥ b) | 33.7 | 0.3 | 100 0 0 | Mn 68%, O 16% |
| 133.6 | 74.9 | B (⊥ b) | 2.12 | 0.0 | 0 99 1 | Mn 37%, O 30%, Sn 27% |
| 142.2 | 70.3 | A (∥ b) | 0.310 | 0.0 | 100 0 0 | Mn 65%, Sn 20% |
| 146.5 | 68.3 | A (∥ b) | 4.34 | 0.0 | 100 0 0 | O 44%, Mn 38% |
| 151.2 | 66.1 | B (⊥ b) | 30.8 | 0.3 | 0 33 67 | Mn 59%, Sn 20%, O 19% |
| 155.5 | 64.3 | A (∥ b) | 2.70 | 0.0 | 100 0 0 | Mn 41%, O 38%, Sn 16% |
| 158.6 | 63.0 | B (⊥ b) | 25.7 | 0.3 | 0 100 0 | Mn 44%, Sn 32%, O 20% |
| 165.7 | 60.3 | A (∥ b) | 11.4 | 0.1 | 100 0 0 | Mn 38%, O 30%, Sn 23% |
| 169.5 | 59.0 | B (⊥ b) | 160 | 1.6 | 0 3 97 | Mn 44%, O 39% |
| 173.9 | 57.5 | A (∥ b) | 1.90 | 0.0 | 100 0 0 | Mn 57%, Sn 21%, O 18% |
| 182.1 | 54.9 | A (∥ b) | 53.6 | 0.6 | 100 0 0 | Mn 41%, Sn 40%, O 17% |
| 188.5 | 53.1 | B (⊥ b) | 57.1 | 0.6 | 0 0 100 | Mn 49%, Sn 27%, O 22% |
| 194.7 | 51.4 | A (∥ b) | 31.0 | 0.3 | 100 0 0 | Sn 37%, Mn 33%, O 21% |
| 202.8 | 49.3 | B (⊥ b) | 50.1 | 0.5 | 0 85 15 | O 42%, Mn 40%, Sn 17% |
| 210.1 | 47.6 | A (∥ b) | 37.2 | 0.4 | 100 0 0 | Mn 54%, O 29% |
| 210.6 | 47.5 | B (⊥ b) | 68.1 | 0.7 | 0 1 99 | Mn 49%, Sn 26%, O 24% |
| 212.8 | 47.0 | B (⊥ b) | 138 | 1.4 | 0 100 0 | Mn 56%, O 27% |
| 224.0 | 44.6 | B (⊥ b) | 32.3 | 0.3 | 0 13 87 | O 56%, Mn 28% |
| 224.7 | 44.5 | A (∥ b) | 16.4 | 0.2 | 100 0 0 | O 56%, Mn 19%, Sn 19% |
| 230.8 | 43.3 | A (∥ b) | 14.2 | 0.1 | 100 0 0 | Mn 49%, O 29%, Sn 18% |
| 233.3 | 42.9 | B (⊥ b) | 115 | 1.2 | 0 16 84 | O 45%, Mn 35% |
| 239.9 | 41.7 | A (∥ b) | 2.75 | 0.0 | 100 0 0 | O 51%, Sn 32% |
| 242.2 | 41.3 | B (⊥ b) | 108 | 1.1 | 0 17 83 | O 62%, Mn 22%; stretches Mn–O |
| 247.7 | 40.4 | A (∥ b) | 12.6 | 0.1 | 100 0 0 | O 51%, Mn 22%, Sn 18% |
| 252.8 | 39.6 | B (⊥ b) | 11.6 | 0.1 | 0 79 21 | O 41%, Mn 40% |
| 253.1 | 39.5 | A (∥ b) | 7.76 | 0.1 | 100 0 0 | O 39%, Mn 32% |
| 274.5 | 36.4 | A (∥ b) | 77.4 | 0.8 | 100 0 0 | O 71%, Mn 21%; stretches Mn–O |
| 276.8 | 36.1 | B (⊥ b) | 141 | 1.4 | 0 35 65 | O 56%, Mn 21%, Sn 15% |
| 280.7 | 35.6 | A (∥ b) | 17.2 | 0.2 | 100 0 0 | O 49%, Sn 26%, Mn 21% |
| 283.1 | 35.3 | B (⊥ b) | 53.3 | 0.5 | 0 37 63 | Sn 56%, O 28%, Mn 16% |
| 292.2 | 34.2 | B (⊥ b) | 130 | 1.3 | 0 71 29 | O 68%, Sn 16%; stretches Mn–O |
| 302.4 | 33.1 | A (∥ b) | 57.2 | 0.6 | 100 0 0 | O 44%, Mn 33%, Sn 20%; stretches Mn–O |
| 304.4 | 32.9 | B (⊥ b) | 44.6 | 0.5 | 0 12 88 | O 79%; stretches Mn–O |
| 308.0 | 32.5 | B (⊥ b) | 69.6 | 0.7 | 0 97 3 | O 76%, Mn 18%; stretches Mn–O |
| 316.1 | 31.6 | A (∥ b) | 0.0625 | 0.0 | 100 0 0 | O 72%, Mn 16%; stretches Mn–O |
| 318.4 | 31.4 | A (∥ b) | 133 | 1.4 | 100 0 0 | O 69%; stretches Mn–O |
| 335.4 | 29.8 | B (⊥ b) | 411 | 4.2 | 0 66 34 | O 89%; stretches Mn–O |
| 343.0 | 29.2 | B (⊥ b) | 541 | 5.6 | 0 0 100 | O 87%; stretches Mn–O |
| 349.5 | 28.6 | A (∥ b) | 28.1 | 0.3 | 100 0 0 | O 81%; stretches Mn–O |
| 373.7 | 26.8 | A (∥ b) | 893 | 9.2 | 100 0 0 | O 81%; stretches Mn–O |
| 378.3 | 26.4 | B (⊥ b) | 145 | 1.5 | 0 25 75 | O 88%; stretches Mn–O and Sn–O |
| 385.9 | 25.9 | A (∥ b) | 91.5 | 0.9 | 100 0 0 | O 94%; stretches Mn–O |
| 401.2 | 24.9 | A (∥ b) | 52.9 | 0.5 | 100 0 0 | O 91%; stretches Mn–O and Sn–O |
| 401.5 | 24.9 | B (⊥ b) | 335 | 3.4 | 0 59 41 | O 90%; stretches Mn–O |
| 420.5 | 23.8 | B (⊥ b) | 446 | 4.6 | 0 16 84 | O 93%; stretches Sn–O and Mn–O |
| 423.3 | 23.6 | A (∥ b) | 79.8 | 0.8 | 100 0 0 | O 90%; stretches Sn–O |
| 432.1 | 23.1 | B (⊥ b) | 138 | 1.4 | 0 91 9 | O 94%; stretches Sn–O and Mn–O |
| 438.6 | 22.8 | A (∥ b) | 261 | 2.7 | 100 0 0 | O 96%; stretches Mn–O and Sn–O |
| 478.8 | 20.9 | A (∥ b) | 184 | 1.9 | 100 0 0 | O 84%; stretches Sn–O and Mn–O |
| 485.9 | 20.6 | B (⊥ b) | 23.7 | 0.2 | 0 54 46 | O 95%; stretches Sn–O |
| 498.8 | 20.0 | A (∥ b) | 13.3 | 0.1 | 100 0 0 | O 86%; bends SO₃ groups |
| 501.4 | 19.9 | B (⊥ b) | 216 | 2.2 | 0 26 74 | O 92%; stretches Sn–O |
| 504.4 | 19.8 | A (∥ b) | 3.40 | 0.0 | 100 0 0 | O 97%; stretches Sn–O and Mn–O |
| 506.7 | 19.7 | B (⊥ b) | 135 | 1.4 | 0 46 54 | O 89%; bends SO₃ groups |
| 513.7 | 19.5 | B (⊥ b) | 10.2 | 0.1 | 0 79 21 | O 92%; bends SO₃ groups |
| 518.5 | 19.3 | A (∥ b) | 38.6 | 0.4 | 100 0 0 | O 92%; bends SO₃ groups |
| 520.0 | 19.2 | B (⊥ b) | 708 | 7.3 | 0 94 6 | O 87%; stretches Sn–O |
| 547.5 | 18.3 | B (⊥ b) | 110 | 1.1 | 0 0 100 | O 97%; stretches Sn–O |
| 551.9 | 18.1 | A (∥ b) | 266 | 2.7 | 100 0 0 | O 94%; stretches Sn–O |
| 559.3 | 17.9 | A (∥ b) | 9.20 | 0.1 | 100 0 0 | O 91%; stretches Sn–O |
| 564.4 | 17.7 | B (⊥ b) | 9.75 | 0.1 | 0 100 0 | O 91%; stretches Sn–O |
| 564.6 | 17.7 | A (∥ b) | 155 | 1.6 | 100 0 0 | O 86%; stretches Sn–O |
| 592.0 | 16.9 | B (⊥ b) | 137 | 1.4 | 0 90 10 | O 93%; stretches Sn–O |
| 602.0 | 16.6 | A (∥ b) | 35.0 | 0.4 | 100 0 0 | O 96%; stretches Sn–O |
| 611.5 | 16.4 | A (∥ b) | 7.46 | 0.1 | 100 0 0 | O 88%; stretches Mn–O and Sn–O |
| 612.4 | 16.3 | B (⊥ b) | 17.9 | 0.2 | 0 93 7 | O 77%, S 20%; bends SO₃ groups |
| 621.9 | 16.1 | A (∥ b) | 55.3 | 0.6 | 100 0 0 | O 82%; stretches Mn–O and Sn–O |
| 626.2 | 16.0 | B (⊥ b) | 34.7 | 0.4 | 0 23 77 | O 90%; stretches Sn–O and Mn–O |
| 642.0 | 15.6 | B (⊥ b) | 107 | 1.1 | 0 33 67 | O 95%; stretches Sn–O |
| 651.5 | 15.3 | A (∥ b) | 0.731 | 0.0 | 100 0 0 | O 95%; stretches Sn–O and Mn–O |
| 694.1 | 14.4 | B (⊥ b) | 170 | 1.7 | 0 100 0 | O 94%; stretches Sn–O |
| 795.1 | 12.6 | A (∥ b) | 42.9 | 0.4 | 100 0 0 | O 65%, S 34%; stretches S–O out of phase |
| 810.4 | 12.3 | B (⊥ b) | 915 | 9.4 | 0 19 81 | O 64%, S 35%; stretches S–O out of phase |
| 861.5 | 11.6 | B (⊥ b) | 128 | 1.3 | 0 19 81 | O 68%, S 32%; stretches S–O |
| 877.9 | 11.4 | A (∥ b) | 357 | 3.7 | 100 0 0 | O 67%, S 33%; stretches S–O |
| 1013.8 | 9.9 | A (∥ b) | 396 | 4.1 | 100 0 0 | O 69%, S 31%; stretches S–O |
| 1022.2 | 9.8 | B (⊥ b) | 112 | 1.1 | 0 92 8 | O 68%, S 32%; stretches S–O |

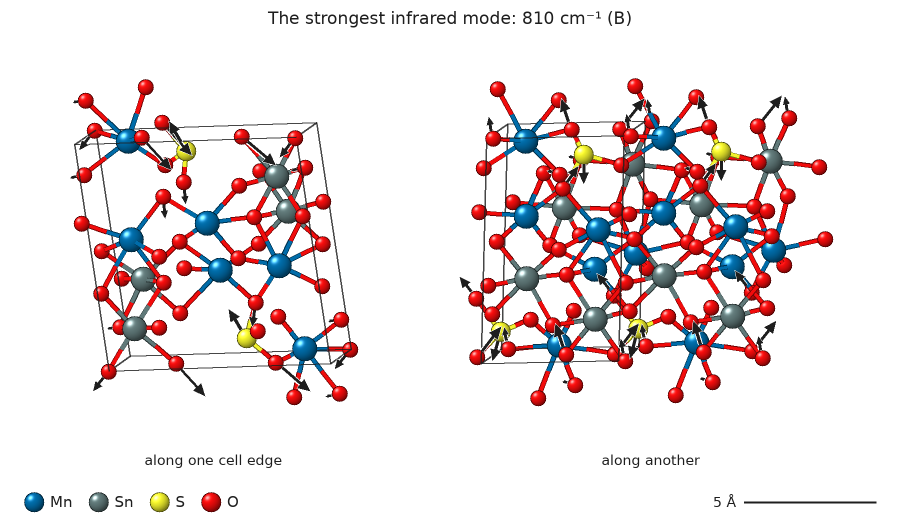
The strongest infrared mode of polymorph S1 of Mn3Sn2SO9, at 810 cm⁻¹ (B). Its kinetic energy and motion: O 64%, S 35%; stretches S–O out of phase. The arrows give the atoms' displacements, much enlarged and seen along two edges of the cell. Those under 15% of the largest are left out.

## The spectrum

A line's oscillator tensor is S(αβ) = 4π(e²/4πε₀) p(α) p(β)/V, with e²/4πε₀ = 14.400 eV Å and V = 373.90 Å³, times 521.47² to put it in cm⁻². With ε∞, from the permittivity's run, in the last row:

| cm⁻¹ | S xx | yy | zz | yz | xz | xy |
| --- | --- | --- | --- | --- | --- | --- |
| 75.7 | 0 | 7417 | 3789 | 5301 | 0 | 0 |
| 82.3 | 0 | 1268 | 60 | -277 | 0 | 0 |
| 89.5 | 1027 | 0 | 0 | 0 | 0 | 0 |
| 96.0 | 0 | 439 | 216 | 308 | 0 | 0 |
| 97.2 | 4156 | 0 | 0 | 0 | 0 | 0 |
| 110.0 | 0 | 3322 | 9956 | 5751 | 0 | 0 |
| 113.1 | 410 | 0 | 0 | 0 | 0 | 0 |
| 117.4 | 0 | 3846 | 266 | 1012 | 0 | 0 |
| 125.8 | 0 | 1513 | 250 | 615 | 0 | 0 |
| 128.9 | 3217 | 0 | 0 | 0 | 0 | 0 |
| 131.5 | 9093 | 0 | 0 | 0 | 0 | 0 |
| 133.6 | 0 | 569 | 3 | 40 | 0 | 0 |
| 142.2 | 84 | 0 | 0 | 0 | 0 | 0 |
| 146.5 | 1171 | 0 | 0 | 0 | 0 | 0 |
| 151.2 | 0 | 2744 | 5572 | 3910 | 0 | 0 |
| 155.5 | 729 | 0 | 0 | 0 | 0 | 0 |
| 158.6 | 0 | 6934 | 14 | 308 | 0 | 0 |
| 165.7 | 3079 | 0 | 0 | 0 | 0 | 0 |
| 169.5 | 0 | 1226 | 42057 | 7181 | -1 | 0 |
| 173.9 | 513 | 0 | 0 | 0 | 0 | 0 |
| 182.1 | 14479 | 0 | 0 | 0 | 0 | 0 |
| 188.5 | 0 | 10 | 15417 | -396 | 0 | 0 |
| 194.7 | 8382 | 0 | 0 | 0 | 0 | 0 |
| 202.8 | 0 | 11522 | 2012 | -4815 | 0 | 0 |
| 210.1 | 10047 | 0 | 0 | 0 | 0 | 0 |
| 210.6 | 0 | 171 | 18206 | -1764 | 0 | 0 |
| 212.8 | 0 | 37306 | 35 | 1149 | 0 | 0 |
| 224.0 | 0 | 1112 | 7615 | -2910 | 0 | 0 |
| 224.7 | 4435 | 0 | 0 | 0 | 0 | 0 |
| 230.8 | 3839 | 0 | 0 | 0 | 0 | 0 |
| 233.3 | 0 | 4955 | 25963 | 11342 | -1 | 0 |
| 239.9 | 742 | 0 | 0 | 0 | 0 | 0 |
| 242.2 | 0 | 5021 | 24245 | -11033 | -1 | 0 |
| 247.7 | 3406 | 0 | 0 | 0 | 0 | 0 |
| 252.8 | 0 | 2480 | 647 | -1267 | 0 | 0 |
| 253.1 | 2095 | 0 | 0 | 0 | 0 | 0 |
| 274.5 | 20907 | 0 | 0 | 0 | 0 | 0 |
| 276.8 | 0 | 13423 | 24625 | -18181 | -1 | 0 |
| 280.7 | 4638 | 0 | 0 | 0 | 0 | 0 |
| 283.1 | 0 | 5351 | 9047 | 6958 | 0 | 0 |
| 292.2 | 0 | 25010 | 10078 | -15876 | 0 | 0 |
| 302.4 | 15436 | 0 | 0 | 0 | 0 | 0 |
| 304.4 | 0 | 1432 | 10602 | -3897 | 0 | 0 |
| 308.0 | 0 | 18269 | 515 | 3066 | 0 | 0 |
| 316.1 | 17 | 0 | 0 | 0 | 0 | 0 |
| 318.4 | 35811 | 0 | 0 | 0 | 1 | 0 |
| 335.4 | 0 | 73263 | 37710 | -52562 | -1 | 1 |
| 343.0 | 0 | 567 | 145582 | 9087 | -3 | 0 |
| 349.5 | 7597 | 0 | 0 | 0 | 0 | 0 |
| 373.7 | 241140 | 0 | 0 | 0 | 5 | 0 |
| 378.3 | 0 | 9972 | 29169 | 17055 | -1 | 0 |
| 385.9 | 24708 | 0 | 0 | 0 | 1 | 0 |
| 401.2 | 14289 | 0 | 0 | 0 | 0 | 0 |
| 401.5 | 0 | 52994 | 37350 | -44489 | -1 | 1 |
| 420.5 | 0 | 19512 | 100915 | 44374 | -2 | -1 |
| 423.3 | 21544 | 0 | 0 | 0 | 0 | 0 |
| 432.1 | 0 | 33856 | 3269 | 10521 | 0 | 0 |
| 438.6 | 70501 | 0 | 0 | 0 | 1 | 0 |
| 478.8 | 49671 | 0 | 0 | 0 | 1 | 0 |
| 485.9 | 0 | 3473 | 2937 | -3194 | 0 | 0 |
| 498.8 | 3604 | 0 | 0 | 0 | 0 | 0 |
| 501.4 | 0 | 15089 | 43286 | -25556 | -1 | 1 |
| 504.4 | 918 | 0 | 0 | 0 | 0 | 0 |
| 506.7 | 0 | 16740 | 19660 | 18141 | 0 | 0 |
| 513.7 | 0 | 2185 | 572 | -1118 | 0 | 0 |
| 518.5 | 10433 | 0 | 0 | 0 | 0 | 0 |
| 520.0 | 0 | 180422 | 10751 | 44043 | 0 | -1 |
| 547.5 | 0 | 118 | 29545 | 1866 | -1 | 0 |
| 551.9 | 71941 | 0 | 0 | 0 | 2 | 0 |
| 559.3 | 2484 | 0 | 0 | 0 | 0 | 0 |
| 564.4 | 0 | 2627 | 6 | -128 | 0 | 0 |
| 564.6 | 41889 | 0 | 0 | 0 | 1 | 0 |
| 592.0 | 0 | 33437 | 3604 | -10978 | 0 | 0 |
| 602.0 | 9458 | 0 | 0 | 0 | 0 | 0 |
| 611.5 | 2015 | 0 | 0 | 0 | 0 | 0 |
| 612.4 | 0 | 4505 | 321 | -1202 | 0 | 0 |
| 621.9 | 14919 | 0 | 0 | 0 | 0 | 0 |
| 626.2 | 0 | 2108 | 7253 | 3910 | 0 | 0 |
| 642.0 | 0 | 9544 | 19325 | -13581 | 0 | 0 |
| 651.5 | 197 | 0 | 0 | 0 | 0 | 0 |
| 694.1 | 0 | 45574 | 220 | -3166 | 0 | 0 |
| 795.1 | 11590 | 0 | 0 | 0 | 0 | 0 |
| 810.4 | 0 | 47272 | 199899 | -97209 | -4 | 2 |
| 861.5 | 0 | 6467 | 28020 | 13461 | -1 | 0 |
| 877.9 | 96404 | 0 | 0 | 0 | 2 | 0 |
| 1013.8 | 106932 | 0 | 0 | 0 | 2 | 0 |
| 1022.2 | 0 | 27830 | 2278 | 7962 | 0 | 0 |
| ε∞ | 3.777 | 3.497 | 3.619 | -0.026 | 0.000 | 0.000 |

Each line is a damped oscillator, which adds S/(ω₀² − ω² − iγω) to ε∞. A harmonic calculation gives no γ, so for drawing and tabulating the curves it is set to 3 cm⁻¹ plus 2% of ω₀, which is a setting and not a result. The peaks' heights rest on that, and their areas don't. With the complex index N = √ε, the reflectivity at normal incidence is |(N − 1)/(N + 1)|² and the absorption coefficient is 4πω Im N, with ω in cm⁻¹. Where a line is strong enough for its longitudinal frequency to lie well above it compared with the damping, the real part of the permittivity along its polarisation is negative over much of the range between the two, so light of that polarisation is strongly reflected there (a reststrahlen band), with a peak reflectivity that depends on the assumed damping. The permittivity has off-diagonal entries, which mix the polarisations, so these curves from its diagonal are approximate.

| cm⁻¹ | ε xx (real, imaginary) | ε yy (real, imaginary) | ε zz (real, imaginary) | Reflectivity along x, y, z (%) | Mean absorption (cm⁻¹) |
| --- | --- | --- | --- | --- | --- |
| 15 | 10.86, 0.02 | 10.83, 0.03 | 12.99, 0.03 | 28.6 28.5 32.0 | 0.725 |
| 30 | 10.98, 0.04 | 11.13, 0.08 | 13.24, 0.07 | 28.8 29.0 32.4 | 3.29 |
| 45 | 11.22, 0.06 | 11.81, 0.17 | 13.74, 0.13 | 29.2 30.2 33.1 | 9.75 |
| 60 | 11.66, 0.11 | 13.65, 0.55 | 14.93, 0.34 | 29.9 33.0 34.7 | 34.0 |
| 75 | 12.55, 0.26 | 17.15, 20.65 | 16.94, 10.55 | 31.3 49.6 41.8 | 1089 |
| 90 | 13.91, 3.36 | 7.41, 1.17 | 13.86, 0.78 | 34.2 21.8 33.3 | 289 |
| 105 | 9.99, 1.19 | 11.87, 1.90 | 20.16, 4.08 | 27.2 30.6 41.0 | 402 |
| 120 | 14.06, 1.45 | 5.73, 4.20 | 10.05, 1.75 | 33.7 23.1 27.5 | 652 |
| 135 | 3.67, 5.88 | 8.15, 1.37 | 14.66, 0.95 | 26.5 23.6 34.4 | 927 |
| 150 | 9.40, 1.52 | 11.95, 3.77 | 19.92, 6.68 | 26.2 31.8 41.7 | 957 |
| 165 | 12.28, 3.76 | 7.02, 2.20 | 30.49, 13.87 | 32.3 21.8 50.6 | 1498 |
| 180 | 15.84, 9.54 | 10.14, 0.90 | 5.94, 5.51 | 40.3 27.4 26.4 | 1759 |
| 195 | 7.68, 7.59 | 15.35, 2.61 | 5.97, 4.49 | 32.0 35.6 24.1 | 1999 |
| 210 | 8.32, 7.59 | 17.14, 17.44 | 11.45, 13.62 | 32.4 47.2 42.2 | 4316 |
| 225 | 8.61, 4.16 | 2.17, 3.65 | 11.74, 8.72 | 27.3 18.8 36.5 | 2741 |
| 240 | 9.09, 1.87 | 5.47, 3.68 | 6.01, 14.38 | 25.8 21.4 43.2 | 3263 |
| 255 | 9.81, 2.19 | 6.28, 2.06 | 3.89, 2.80 | 27.4 20.0 16.3 | 1522 |
| 270 | 15.04, 5.18 | 11.06, 2.77 | 12.07, 4.44 | 36.5 29.8 32.5 | 1923 |
| 285 | 8.21, 3.19 | 9.15, 6.39 | 4.76, 7.36 | 25.4 31.2 30.5 | 3540 |
| 300 | 13.92, 5.94 | 5.55, 5.14 | 8.21, 4.64 | 35.8 25.2 27.4 | 3223 |
| 315 | 14.95, 9.39 | 4.96, 3.89 | 11.29, 3.19 | 39.6 21.2 30.5 | 3235 |
| 330 | 8.86, 3.09 | 14.45, 10.88 | 23.86, 11.28 | 26.4 40.6 46.4 | 4127 |
| 345 | 16.26, 3.93 | -4.16, 5.21 | -14.34, 39.67 | 37.2 54.8 70.5 | 11743 |
| 360 | 25.97, 8.99 | 2.24, 1.54 | -5.97, 4.82 | 46.7 8.3 64.9 | 5986 |
| 375 | -6.48, 59.61 | 5.93, 2.93 | 2.92, 7.23 | 71.0 20.6 31.0 | 12425 |
| 390 | -12.98, 10.61 | 7.85, 3.28 | 2.53, 4.23 | 73.2 24.9 21.1 | 9025 |
| 405 | -4.76, 5.30 | 0.15, 9.66 | 1.48, 9.26 | 57.8 41.3 38.0 | 11205 |
| 420 | 2.41, 6.01 | 3.52, 6.61 | -0.28, 22.16 | 27.9 28.8 55.6 | 10879 |
| 435 | 3.73, 11.80 | -1.37, 6.54 | -7.59, 3.94 | 40.4 40.4 74.7 | 12622 |
| 450 | -4.80, 3.92 | 1.51, 1.37 | -2.84, 1.32 | 62.3 6.5 68.9 | 8645 |
| 465 | 0.79, 2.57 | 4.10, 1.01 | -0.17, 0.95 | 16.6 12.3 21.7 | 3846 |
| 480 | -1.60, 8.73 | 6.71, 1.64 | 2.26, 1.45 | 44.3 20.5 7.9 | 6161 |
| 495 | -1.15, 2.20 | 10.09, 3.97 | 4.96, 4.74 | 36.1 29.3 23.6 | 6084 |
| 510 | 1.09, 1.73 | 11.89, 11.38 | -2.71, 5.64 | 9.7 39.7 46.3 | 9226 |
| 525 | 1.88, 1.94 | -11.63, 17.20 | -1.53, 2.33 | 10.0 67.2 40.9 | 13493 |
| 540 | 5.35, 3.27 | -5.90, 2.99 | 1.05, 2.42 | 20.3 72.8 14.5 | 9206 |
| 555 | -0.26, 10.12 | -2.10, 1.38 | -1.75, 2.16 | 42.9 59.0 45.0 | 12326 |
| 570 | -4.56, 4.84 | -0.23, 1.20 | -0.17, 0.64 | 57.8 22.3 25.1 | 9227 |
| 585 | -1.71, 1.38 | 1.70, 2.50 | 0.88, 0.58 | 52.8 13.4 2.2 | 6138 |
| 600 | -0.11, 1.74 | -1.17, 2.23 | 1.21, 0.54 | 20.6 36.4 1.6 | 6433 |
| 615 | 0.17, 1.63 | -0.04, 1.17 | 2.01, 0.63 | 16.3 18.2 4.0 | 4784 |
| 630 | -0.59, 1.06 | 0.81, 0.89 | 2.12, 1.34 | 32.9 4.7 7.1 | 4846 |
| 645 | 0.28, 0.38 | 0.80, 1.18 | 0.98, 1.90 | 9.0 7.0 11.4 | 4411 |
| 660 | 0.84, 0.24 | 1.47, 0.55 | 1.32, 0.48 | 0.6 2.1 1.5 | 1536 |
| 675 | 1.26, 0.17 | 2.47, 0.83 | 1.92, 0.26 | 0.5 6.2 2.8 | 1214 |
| 690 | 1.59, 0.14 | 2.87, 3.32 | 2.35, 0.22 | 1.4 17.1 4.5 | 2886 |
| 705 | 1.87, 0.12 | -0.25, 1.56 | 2.71, 0.20 | 2.5 22.5 6.0 | 3141 |
| 720 | 2.12, 0.12 | 0.73, 0.48 | 3.09, 0.22 | 3.5 2.3 7.6 | 1125 |
| 735 | 2.36, 0.12 | 1.33, 0.27 | 3.51, 0.27 | 4.5 0.8 9.3 | 705 |
| 750 | 2.60, 0.13 | 1.76, 0.22 | 4.04, 0.38 | 5.5 2.1 11.4 | 683 |
| 765 | 2.86, 0.17 | 2.14, 0.24 | 4.78, 0.61 | 6.6 3.7 14.1 | 869 |
| 780 | 3.19, 0.33 | 2.59, 0.36 | 6.00, 1.23 | 8.1 5.7 18.3 | 1487 |
| 795 | 3.05, 0.90 | 3.25, 0.93 | 8.22, 3.69 | 8.5 9.2 26.1 | 3798 |
| 810 | 2.95, 0.39 | 2.13, 3.10 | 3.01, 12.92 | 7.2 16.2 42.9 | 11133 |
| 825 | 3.39, 0.31 | 0.77, 0.99 | -3.12, 3.99 | 8.9 5.7 50.9 | 8982 |
| 840 | 3.91, 0.45 | 1.42, 0.40 | -0.73, 1.53 | 10.9 1.4 31.9 | 4858 |
| 855 | 4.69, 0.97 | 1.80, 0.44 | 0.56, 1.74 | 14.1 2.7 12.8 | 4223 |
| 870 | 5.39, 3.44 | 1.67, 0.33 | -0.28, 1.28 | 20.7 2.0 23.3 | 6287 |
| 885 | 0.43, 3.67 | 1.89, 0.14 | 0.37, 0.48 | 24.1 2.6 6.9 | 6196 |
| 900 | 1.01, 1.02 | 2.07, 0.09 | 0.88, 0.27 | 4.8 3.3 0.6 | 2396 |
| 915 | 1.80, 0.47 | 2.21, 0.07 | 1.21, 0.18 | 2.8 3.8 0.4 | 1066 |
| 930 | 2.30, 0.31 | 2.33, 0.07 | 1.46, 0.13 | 4.4 4.3 1.0 | 691 |
| 945 | 2.70, 0.27 | 2.44, 0.07 | 1.65, 0.10 | 6.0 4.8 1.6 | 565 |
| 960 | 3.07, 0.30 | 2.55, 0.07 | 1.81, 0.09 | 7.6 5.3 2.2 | 567 |
| 975 | 3.53, 0.45 | 2.67, 0.10 | 1.95, 0.07 | 9.5 5.8 2.7 | 718 |
| 990 | 4.18, 0.94 | 2.83, 0.16 | 2.06, 0.07 | 12.5 6.5 3.2 | 1246 |
| 1005 | 4.66, 2.95 | 3.04, 0.39 | 2.17, 0.08 | 18.2 7.6 3.7 | 3344 |
| 1020 | 0.66, 3.55 | 2.75, 1.14 | 2.23, 0.13 | 22.4 8.1 4.0 | 6821 |
| 1035 | 0.72, 1.08 | 2.01, 0.55 | 2.24, 0.08 | 6.7 3.7 4.0 | 3270 |
| 1050 | 1.37, 0.45 | 2.21, 0.19 | 2.32, 0.05 | 1.5 3.9 4.3 | 1193 |
| 1065 | 1.76, 0.25 | 2.37, 0.10 | 2.39, 0.04 | 2.2 4.5 4.6 | 610 |
| 1080 | 2.02, 0.16 | 2.47, 0.06 | 2.45, 0.03 | 3.1 4.9 4.9 | 385 |
| 1095 | 2.20, 0.11 | 2.54, 0.04 | 2.50, 0.03 | 3.8 5.3 5.1 | 275 |
| 1110 | 2.33, 0.08 | 2.60, 0.03 | 2.55, 0.02 | 4.4 5.5 5.3 | 212 |
| 1125 | 2.44, 0.07 | 2.65, 0.03 | 2.60, 0.02 | 4.8 5.7 5.5 | 171 |
| 1140 | 2.53, 0.05 | 2.69, 0.02 | 2.64, 0.02 | 5.2 5.9 5.7 | 144 |
| 1155 | 2.61, 0.05 | 2.73, 0.02 | 2.67, 0.02 | 5.5 6.0 5.8 | 124 |
| 1170 | 2.67, 0.04 | 2.76, 0.02 | 2.71, 0.02 | 5.8 6.2 6.0 | 109 |
| 1185 | 2.73, 0.03 | 2.79, 0.02 | 2.74, 0.02 | 6.0 6.3 6.1 | 96.8 |
| 1200 | 2.78, 0.03 | 2.82, 0.01 | 2.77, 0.01 | 6.2 6.4 6.2 | 87.3 |

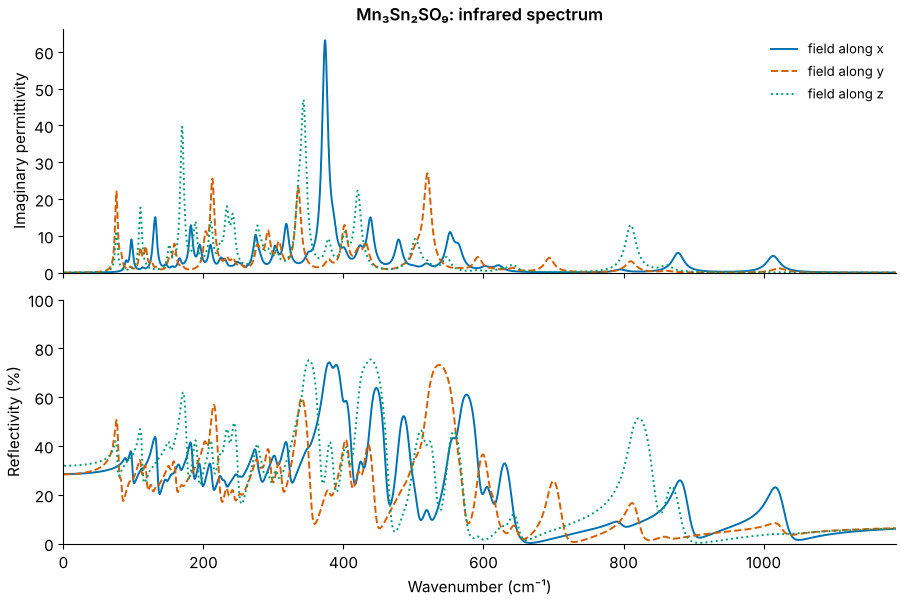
The imaginary permittivity (top) and the reflectivity at normal incidence (bottom) of polymorph S1 of Mn3Sn2SO9, for light polarised along each Cartesian axis. Each line has an assumed width of 3 cm⁻¹ plus 2% of its frequency.

Without damping, the widest bands of negative permittivity are 565–594 cm⁻¹ along x; 520–562 cm⁻¹ along y; 811–846 cm⁻¹ along z.

The widest bands were found on a grid that stops at some weak modes' narrow breaks and steps over others; with no break under 0.5 cm⁻¹ ending one, the widest is 421–466 cm⁻¹ along z; only bands with an end that moves by over 3% are named, and only for this ordering.

## Error bars

The whole strength is 9725 ± 2 km/mol per formula unit. Worked out again, it changes by 1.1 with the field's response from the other k-mesh.

The error bars are numerical, and rounded up. They leave out the functional's own error, which is usually the larger, and all effects of temperature.

## Limits

Widths are assumed. Overtones, combinations, free carriers and the shifts that a powder's grains cause are left out.
